# Phonon polaritons: K2NaCa6Ta6Tl2CuO24, polymorph S98

The nominal charges in K2NaCa6Ta6Tl2CuO24 are K +1, Na +1, Ca +2, Ta +5, Tl +1, Cu +1 and O -2.

The modes are from r²SCAN+rVV10, and the response to a field from r²SCAN, in our DFT code.

Light and a polar vibration of the same frequency mix into a phonon polariton. Its wave vector is k = 2πν√ε(ν), where ε(ν) is ε∞ plus each mode's S/(ν₀² − ν²). The strengths S follow from the Born charges and the modes, and are printed in the log of the infrared spectrum.

With ε∞ of 4.671, 4.301 and 4.305 along x, y and z, and without damping, these give the following. A dash marks a negative permittivity, at which no wave travels. Only the diagonal is used, which is approximate in a crystal of this low symmetry.

| cm⁻¹ | ε xx | ε yy | ε zz | k/2π along x, y, z's fields (cm⁻¹) |
| --- | --- | --- | --- | --- |
| 15.4 | 21.48 | 23.36 | 22.45 | 71 74 73 |
| 30.4 | 10.72 | 24.79 | 23.11 | 100 151 146 |
| 45.4 | 11.96 | 34.64 | 25.53 | 157 267 229 |
| 60.4 | 12.66 | 36.80 | 78.41 | 215 366 535 |
| 75.4 | 14.40 | 33.92 | 26.18 | 286 439 386 |
| 90.4 | 13.27 | 35.33 | 25.68 | 329 537 458 |
| 105.4 | 13.76 | -27.47 | -2.64 | 391 – – |
| 120.4 | 19.04 | 31.24 | 11.97 | 525 673 417 |
| 135.4 | 12.27 | 25.36 | 3.50 | 474 682 253 |
| 150.4 | 23.28 | 17.68 | 18.82 | 726 632 652 |
| 165.4 | 15.00 | 47.25 | 250.51 | 641 1137 2618 |
| 180.4 | 14.63 | 19.91 | 30.78 | 690 805 1001 |
| 195.4 | 15.58 | 19.38 | 27.42 | 771 860 1023 |
| 210.4 | 27.07 | 46.66 | 71.11 | 1095 1437 1774 |
| 225.4 | 27.51 | 38.25 | 44.30 | 1182 1394 1500 |
| 240.4 | 30.39 | 33.97 | 30.28 | 1325 1401 1323 |
| 255.4 | -4.44 | 61.25 | 28.93 | – 1999 1374 |
| 270.4 | -52.46 | -111.79 | -77.10 | – – – |
| 285.4 | 0.60 | -17.13 | -34.52 | 222 – – |
| 300.4 | 6.55 | -0.65 | -17.33 | 769 – – |
| 315.4 | -7.40 | -318.81 | -2.58 | – – – |
| 330.4 | 100.26 | 131.66 | 33.48 | 3308 3791 1912 |
| 345.4 | -11.44 | -245.77 | -50.14 | – – – |
| 360.4 | 18.65 | -49.89 | -436.82 | 1557 – – |
| 375.4 | -262.82 | 21.11 | 2.52 | – 1725 596 |
| 390.4 | -13.26 | -2.58 | 25.01 | – – 1952 |
| 405.4 | -31.66 | -12.14 | -28.85 | – – – |
| 420.4 | -2.18 | -9.24 | -6.88 | – – – |
| 435.4 | 5.46 | -4.82 | 1.69 | 1018 – 566 |
| 450.4 | -125.78 | -3.21 | -13.43 | – – – |
| 465.4 | -3.48 | 1.74 | 5.78 | – 614 1119 |
| 480.4 | -0.27 | 1.09 | 3.01 | – 500 833 |
| 495.4 | 67.05 | 19.87 | 27.77 | 4057 2208 2611 |
| 510.4 | 4.79 | 21.38 | -95.41 | 1117 2360 – |
| 525.4 | 10.28 | -10.84 | -3.19 | 1685 – – |
| 540.4 | -4.64 | -10.92 | -24.19 | – – – |
| 555.4 | 3.48 | -4.05 | -4.72 | 1036 – – |
| 570.4 | -34.56 | -20.40 | -37.55 | – – – |
| 585.4 | 4.16 | -1.67 | -1.40 | 1194 – – |
| 600.4 | 11.36 | 0.68 | 0.66 | 2023 494 489 |
| 615.4 | -11.03 | -1.11 | 0.06 | – – 146 |
| 630.4 | -17.16 | 1.61 | 3.40 | – 799 1163 |
| 645.4 | -6.07 | -2.30 | 5.10 | – – 1458 |
| 660.4 | -2.74 | -6.58 | -9.06 | – – – |
| 675.4 | -2.10 | -7.47 | -6.21 | – – – |
| 690.4 | -0.09 | -0.82 | 0.18 | – – 291 |
| 705.4 | 0.40 | -0.12 | -3.45 | 447 – – |
| 720.4 | 1.04 | 0.48 | -0.49 | 734 500 – |
| 735.4 | 1.52 | 0.87 | 0.27 | 907 687 382 |
| 750.4 | 1.35 | 1.18 | 0.74 | 873 817 644 |
| 765.4 | 2.08 | 1.65 | 1.29 | 1104 982 870 |
| 780.4 | 2.47 | 0.73 | 0.52 | 1226 665 563 |
| 795.4 | 5.19 | 1.48 | 1.19 | 1811 969 868 |
| 810.4 | 1.69 | 1.70 | 1.62 | 1052 1057 1031 |
| 825.4 | 2.35 | 1.87 | 2.00 | 1266 1128 1166 |
| 840.4 | 3.25 | 2.01 | 3.28 | 1516 1191 1521 |
| 855.4 | 2.04 | 2.12 | 1.05 | 1222 1247 876 |
| 870.4 | 2.48 | 2.23 | 1.70 | 1372 1301 1134 |
| 885.4 | 2.67 | 2.33 | 1.94 | 1448 1352 1233 |
| 900.4 | 2.81 | 2.42 | 2.10 | 1509 1401 1304 |
| 915.4 | 2.92 | 2.50 | 2.22 | 1564 1449 1365 |
| 930.4 | 3.01 | 2.58 | 2.33 | 1615 1495 1421 |
| 945.4 | 3.10 | 2.65 | 2.43 | 1664 1539 1472 |
| 960.4 | 3.17 | 2.72 | 2.51 | 1710 1583 1522 |
| 975.4 | 3.24 | 2.78 | 2.59 | 1755 1626 1569 |
| 990.4 | 3.30 | 2.84 | 2.66 | 1799 1668 1615 |
| 1005.4 | 3.36 | 2.89 | 2.72 | 1842 1709 1659 |
| 1020.4 | 3.41 | 2.94 | 2.78 | 1884 1749 1703 |
| 1035.4 | 3.46 | 2.99 | 2.84 | 1926 1790 1745 |
| 1050.4 | 3.51 | 3.03 | 2.89 | 1967 1829 1787 |
| 1065.4 | 3.55 | 3.07 | 2.94 | 2007 1868 1828 |

Where some of the whole tensor's principal values are negative and others positive the crystal is hyperbolic, and guides light on cones. These are the ranges over which the number of negative values stays the same, leaving out those narrower than 3 cm⁻¹:

| From (cm⁻¹) | To (cm⁻¹) | Signs |
| --- | --- | --- |
| 131 | 135 | one principal value negative |
| 248 | 254 | one principal value negative |
| 257 | 261 | one principal value negative |
| 281 | 284 | all three negative |
| 290 | 296 | two negative |
| 298 | 301 | two negative |
| 302 | 308 | one principal value negative |
| 309 | 315 | one principal value negative |
| 323 | 330 | one principal value negative |
| 349 | 354 | one principal value negative |
| 357 | 360 | one principal value negative |
| 360 | 365 | two negative |
| 366 | 370 | two negative |
| 370 | 374 | one principal value negative |
| 375 | 378 | two negative |
| 378 | 382 | all three negative |
| 384 | 391 | two negative |
| 392 | 397 | two negative |
| 399 | 405 | two negative |
| 406 | 410 | two negative |
| 412 | 417 | two negative |
| 417 | 422 | all three negative |
| 422 | 427 | two negative |
| 427 | 430 | one principal value negative |
| 430 | 435 | two negative |
| 435 | 439 | one principal value negative |
| 439 | 449 | two negative |
| 452 | 462 | one principal value negative |
| 464 | 473 | one principal value negative |
| 474 | 478 | one principal value negative |
| 487 | 492 | one principal value negative |
| 501 | 506 | one principal value negative |
| 509 | 517 | one principal value negative |
| 517 | 535 | two negative |
| 539 | 544 | all three negative |
| 544 | 550 | two negative |
| 551 | 567 | two negative |
| 570 | 577 | two negative |
| 577 | 590 | two negative |
| 592 | 595 | two negative |
| 596 | 601 | one principal value negative |
| 602 | 606 | one principal value negative |
| 607 | 612 | one principal value negative |
| 612 | 617 | two negative |
| 617 | 621 | one principal value negative |
| 625 | 640 | one principal value negative |
| 641 | 648 | two negative |
| 650 | 658 | two negative |
| 658 | 666 | all three negative |
| 666 | 673 | two negative |
| 673 | 684 | all three negative |
| 684 | 690 | two negative |
| 690 | 701 | one principal value negative |
| 701 | 709 | two negative |
| 709 | 730 | one principal value negative |
| 776 | 781 | one principal value negative |
| 799 | 802 | one principal value negative |
| 846 | 852 | one principal value negative |

A flat face binds a surface polariton near where ε rises through −1, and a small sphere resonates where it rises through −2. Taking each axis as if it were isotropic, and leaving out crossings that lie within 1 cm⁻¹ of a mode with strength along that axis:

| Axis | ε = −1 (cm⁻¹) | ε = −2 (cm⁻¹) |
| --- | --- | --- |
| x | 22, 234, 245, 259, 271, 285, 340, 356, 382, 394, 403, 415, 422, 432, 441, 469, 503, 519, 532, 544, 569, 573, 617, 639, 669, 680, 801, 847 | 22, 234, 245, 259, 271, 284, 340, 356, 382, 394, 403, 414, 421, 432, 441, 468, 476, 503, 518, 532, 542, 569, 573, 617, 639, 657, 663, 676, 801, 847 |
| y | 57, 80, 98, 106, 140, 171, 229, 249, 259, 271, 280, 296, 300, 318, 328, 335, 343, 348, 352, 356, 369, 401, 407, 414, 425, 438, 447, 452, 463, 480, 490, 528, 534, 563, 590, 593, 616, 626, 647, 651, 665, 689, 777 | 57, 80, 98, 106, 140, 171, 229, 249, 259, 271, 280, 296, 300, 318, 327, 335, 343, 348, 352, 356, 369, 400, 406, 414, 424, 437, 445, 463, 479, 490, 527, 534, 561, 583, 614, 646, 664, 682 |
| z | 113, 134, 186, 212, 231, 250, 308, 316, 335, 341, 365, 388, 395, 402, 408, 431, 443, 453, 475, 479, 505, 526, 534, 537, 565, 568, 588, 614, 643, 655, 668, 685, 715, 778, 849 | 113, 134, 186, 212, 231, 250, 307, 335, 341, 365, 388, 395, 402, 408, 442, 452, 475, 479, 504, 526, 533, 537, 564, 568, 582, 613, 643, 655, 666, 681, 709, 777, 848 |

With a break of under 0.5 cm⁻¹ taken as none, the widest band in which ε is under −1 is 449.8–469.3 cm⁻¹ along x, 534.8–563.1 cm⁻¹ along y and 539.2–565.2 cm⁻¹ along z. Such a band can end within 1 cm⁻¹ of a mode, and so at a crossing that the table leaves out.

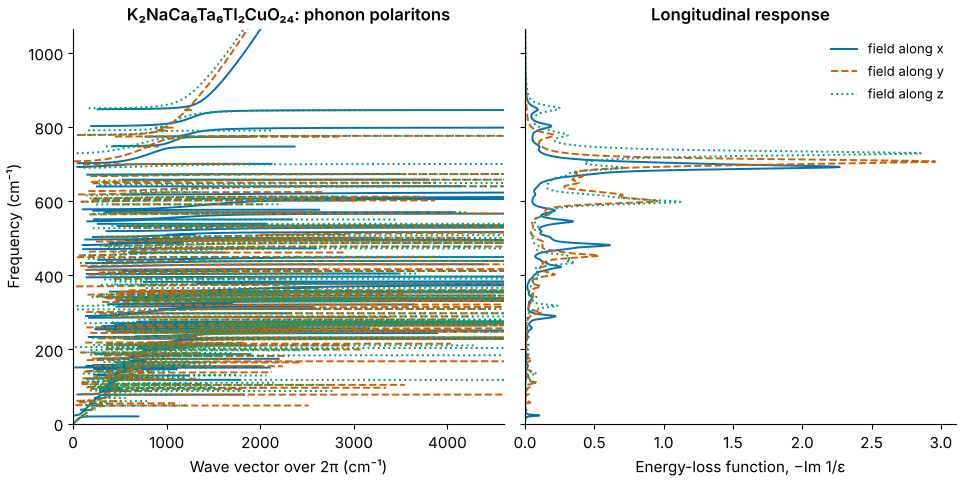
Left: the dispersion of light in polymorph S98 of K2NaCa6Ta6Tl2CuO24, without damping, for a field along each Cartesian axis. No wave travels where a curve is missing. Right: the energy-loss function with the assumed widths, which peaks at the longitudinal frequencies.

The widest ranges over which it is hyperbolic without a break, on a grid with steps of 0.18 cm⁻¹, are 422–482, 684–730 and 567–601 cm⁻¹.
